# Vibrations at the zone centre, in DFT: TiRe6Si2O18, polymorph S1

The nominal charges in TiRe6Si2O18 are Ti +4, Re +4, Si +4 and O -2.

## The relaxed cell

Frequencies are curvatures of the energy at its minimum, and a low one moves a lot with a small error in the structure. So the cell and the atoms were relaxed again with the settings that give the forces: r²SCAN+rVV10 in our DFT code, with projector-augmented waves up to 500 eV and a mesh of 9×9×3 k-points through Γ. All the runs here are without spin polarisation or spin–orbit coupling. Our DFT code's steps follow, between which the energy can also shift slightly as the basis follows the cell. The aim was forces under 0.004 eV/Å and stresses under 0.01 GPa.

| Step | Energy above the lowest (meV/atom) | Largest force component (eV/Å) | Pressure (GPa) |
| --- | --- | --- | --- |
| 1 | 0.044 | 0.0569 | -0.610 |
| 2 | 0.014 | 0.0166 | -0.363 |
| 3 | 0.000 | 0.0026 | 0.007 |

The volume went from 9.521 to 9.506 Å³ per atom. The total energy at rest is -2936.5902 eV per atom, which compares only with runs of the same build and settings. The space group is P-31m and the point group -3m. The gap on this mesh is 0.22 eV. The primitive cell that it returned, averaged over that symmetry, has these vectors, as rows in Å. They fix the Cartesian axes x, y and z of every tensor below:

```
 4.6137   0.0000   0.0000
-2.3069   3.9956   0.0000
 0.0000   0.0000  13.9222
```

These are also the axes a, b and c to which the modes' labels refer.

| Atom | Fractional coordinates in the primitive cell |
| --- | --- |
| O1 | 0.32717 0.32717 0.08684 |
| O2 | 0.00000 0.69226 0.73568 |
| O3 | 0.68936 0.00000 0.41221 |
| O4 | 0.68936 0.68936 0.58779 |
| O5 | 0.69226 0.69226 0.26432 |
| O6 | 0.67283 0.67283 0.91316 |
| O7 | 0.30774 0.30774 0.73568 |
| O8 | 0.31064 0.31064 0.41221 |
| O9 | 0.32717 0.00000 0.91316 |
| O10 | 0.31064 0.00000 0.58779 |
| O11 | 0.30774 0.00000 0.26432 |
| O12 | 0.00000 0.68936 0.41221 |
| O13 | 0.00000 0.67283 0.08684 |
| O14 | 0.69226 0.00000 0.73568 |
| O15 | 0.67283 0.00000 0.08684 |
| O16 | 0.00000 0.31064 0.58779 |
| O17 | 0.00000 0.32717 0.91316 |
| O18 | 0.00000 0.30774 0.26432 |
| Si1 | 0.00000 0.00000 0.33851 |
| Si2 | 0.00000 0.00000 0.66149 |
| Ti1 | 0.00000 0.00000 0.00000 |
| Re1 | 0.66667 0.33333 0.50000 |
| Re2 | 0.66667 0.33333 0.82313 |
| Re3 | 0.66667 0.33333 0.17687 |
| Re4 | 0.33333 0.66667 0.82313 |
| Re5 | 0.33333 0.66667 0.50000 |
| Re6 | 0.33333 0.66667 0.17687 |

On the 9×9×3 k-mesh, r²SCAN+rVV10 gives this structure a gap of only 0.22 eV, and the bands may come closer or overlap between the mesh's points. The levels are filled with a Gaussian smearing of 0.05 eV, which can leave those at the gap's edges partly filled, so the frequencies can depend on that width. The response to an electric field wasn't calculated, as that is done here only for gaps above 0.3 eV.

## Displaced cells and force constants

Each atom that symmetry doesn't relate to an earlier one was moved by 0.015 Å, in as many directions as its site's symmetry needs, and in both senses unless symmetry turns one into the other. That takes 18 cells, where there would be 162 without symmetry. Our DFT code returned these energies in eV (at zero smearing) and forces along x, y and z in eV/Å, with the shifts in Å:

```
at rest; energy -79287.934882
O1 0.00005 0.00009 0.00114
O2 0.00131 -0.00227 0.00110
O3 -0.00056 0.00000 0.00036
O4 -0.00028 -0.00049 -0.00036
O5 -0.00131 -0.00227 -0.00110
O6 -0.00005 -0.00009 -0.00114
O7 0.00131 0.00227 0.00110
O8 0.00028 0.00049 0.00036
O9 0.00010 0.00000 -0.00114
O10 0.00056 0.00000 -0.00036
O11 0.00262 0.00000 -0.00110
O12 0.00028 -0.00049 0.00036
O13 0.00005 -0.00009 0.00114
O14 -0.00262 0.00000 0.00110
O15 -0.00010 0.00000 0.00114
O16 -0.00028 0.00049 -0.00036
O17 -0.00005 0.00009 -0.00114
O18 -0.00131 0.00227 -0.00110
Si1 0.00000 0.00000 0.00047
Si2 0.00000 0.00000 -0.00047
Ti1 0.00000 0.00000 0.00000
Re1 0.00000 0.00000 0.00000
Re2 0.00000 0.00000 0.00245
Re3 0.00000 0.00000 -0.00245
Re4 0.00000 0.00000 0.00245
Re5 0.00000 0.00000 0.00000
Re6 0.00000 0.00000 -0.00245

O1 moved by 0.01500 0.00000 0.00000; energy -79287.933087
O1 -0.24048 -0.02809 -0.08636
O2 0.00266 -0.00394 0.00347
O3 -0.00142 -0.00013 0.00227
O4 0.00030 0.00026 0.00160
O5 0.00822 -0.00683 0.00295
O6 0.01375 0.00556 0.00583
O7 0.00207 0.00321 0.00298
O8 0.00239 0.00104 0.00359
O9 0.00133 -0.00200 -0.00901
O10 -0.00021 -0.00003 0.00133
O11 0.00183 -0.00877 -0.00635
O12 0.00104 -0.00109 0.00159
O13 0.01746 0.00447 -0.00621
O14 -0.00310 -0.00009 0.00243
O15 0.04008 0.00867 -0.00717
O16 0.00028 -0.00025 0.00155
O17 0.00714 -0.00139 0.01141
O18 0.02207 -0.01158 0.01071
Si1 -0.00191 0.00483 -0.00655
Si2 -0.00030 0.00022 -0.00660
Ti1 0.00416 0.01837 0.02743
Re1 -0.00048 -0.00002 -0.00235
Re2 -0.00347 -0.00026 0.00191
Re3 0.08749 0.02996 0.05917
Re4 -0.00230 0.00433 -0.00207
Re5 0.00012 -0.00022 -0.00260
Re6 0.04129 -0.01624 -0.00497

O1 moved by -0.01500 0.00000 0.00000; energy -79287.933122
O1 0.23349 0.02754 0.08146
O2 -0.00003 -0.00061 -0.00129
O3 0.00032 0.00013 -0.00156
O4 -0.00088 -0.00124 -0.00234
O5 -0.01072 0.00207 -0.00520
O6 -0.01391 -0.00541 -0.00773
O7 0.00055 0.00133 -0.00079
O8 -0.00180 -0.00010 -0.00290
O9 -0.00102 0.00194 0.00648
O10 0.00135 0.00003 -0.00209
O11 0.00352 0.00871 0.00387
O12 -0.00047 0.00014 -0.00092
O13 -0.01765 -0.00369 0.00865
O14 -0.00217 0.00010 -0.00024
O15 -0.04102 -0.00971 0.01003
O16 -0.00085 0.00123 -0.00229
O17 -0.00735 0.00168 -0.01403
O18 -0.02457 0.01591 -0.01248
Si1 0.00182 -0.00485 0.00760
Si2 0.00030 -0.00022 0.00573
Ti1 -0.00294 -0.01898 -0.02785
Re1 0.00048 0.00002 0.00239
Re2 0.00363 0.00018 0.00301
Re3 -0.08068 -0.02970 -0.05832
Re4 0.00218 -0.00422 0.00703
Re5 -0.00012 0.00022 0.00264
Re6 -0.04146 0.01751 0.00114

O1 moved by 0.00000 0.00000 0.01500; energy -79287.932689
O1 -0.08486 -0.14699 -0.29456
O2 0.00279 -0.00415 0.00621
O3 -0.00294 0.00009 0.00551
O4 0.00101 0.00175 0.00534
O5 0.00282 0.00489 0.01325
O6 0.00665 0.01152 0.02719
O7 0.00319 0.00552 0.00710
O8 0.00181 0.00313 0.00726
O9 -0.00474 0.01171 0.00946
O10 -0.00190 0.00011 0.00491
O11 -0.00368 0.00844 0.00515
O12 0.00155 -0.00250 0.00551
O13 -0.00710 0.01407 -0.03870
O14 -0.00499 0.00034 0.00621
O15 0.01574 0.00089 -0.03870
O16 0.00104 -0.00160 0.00491
O17 0.01250 0.00175 0.00946
O18 0.00915 0.00103 0.00515
Si1 0.00241 0.00418 -0.01963
Si2 -0.00018 -0.00031 -0.01844
Ti1 0.00081 0.00140 0.05153
Re1 -0.00051 0.00007 -0.00755
Re2 0.00122 -0.00328 -0.00832
Re3 0.05836 0.02558 0.13382
Re4 -0.00345 -0.00058 -0.00832
Re5 0.00032 -0.00040 -0.00755
Re6 -0.00703 0.06333 0.13382

O1 moved by 0.00000 0.00000 -0.01500; energy -79287.932690
O1 0.08290 0.14360 0.28999
O2 -0.00021 -0.00036 -0.00413
O3 0.00187 -0.00011 -0.00490
O4 -0.00160 -0.00278 -0.00616
O5 -0.00543 -0.00940 -0.01536
O6 -0.00690 -0.01196 -0.03004
O7 -0.00059 -0.00103 -0.00502
O8 -0.00127 -0.00220 -0.00663
O9 0.00521 -0.01194 -0.01215
O10 0.00308 -0.00011 -0.00574
O11 0.00912 -0.00862 -0.00695
O12 -0.00103 0.00157 -0.00490
O13 0.00775 -0.01435 0.04140
O14 -0.00021 -0.00036 -0.00413
O15 -0.01630 -0.00046 0.04140
O16 -0.00163 0.00262 -0.00574
O17 -0.01294 -0.00145 -0.01215
O18 -0.01202 0.00359 -0.00695
Si1 -0.00239 -0.00414 0.02099
Si2 0.00018 0.00031 0.01789
Ti1 -0.00219 -0.00379 -0.05406
Re1 0.00050 -0.00006 0.00770
Re2 -0.00115 0.00325 0.01334
Re3 -0.05179 -0.02531 -0.13438
Re4 0.00339 0.00062 0.01334
Re5 -0.00030 0.00040 0.00770
Re6 0.00397 -0.05750 -0.13438

O2 moved by 0.01500 0.00000 0.00000; energy -79287.932630
O1 0.00142 0.00105 0.00267
O2 -0.30250 0.03018 -0.10039
O3 -0.00118 0.00013 0.00201
O4 0.02110 0.00193 0.03247
O5 -0.00082 -0.00156 0.00075
O6 0.02343 0.00521 0.00969
O7 0.00420 0.00192 -0.00156
O8 0.00103 0.00128 0.00204
O9 -0.00814 0.00455 -0.00551
O10 0.00441 0.00789 -0.01654
O11 0.00179 0.00005 0.00062
O12 0.00213 -0.00112 0.00237
O13 0.00083 -0.00105 0.00306
O14 0.05608 -0.03210 -0.00990
O15 -0.00120 -0.00027 0.00205
O16 -0.00052 -0.00314 -0.00385
O17 0.00949 0.00461 0.00298
O18 -0.00072 0.00147 0.00078
Si1 -0.00003 0.00025 -0.00551
Si2 0.04217 -0.01616 0.02400
Ti1 -0.00164 -0.00155 -0.00452
Re1 0.00195 -0.00558 -0.00383
Re2 0.05189 0.02352 0.01297
Re3 -0.00031 0.00036 -0.00461
Re4 0.10193 -0.02465 0.06349
Re5 -0.00675 0.00264 -0.00144
Re6 -0.00001 0.00012 -0.00430

O2 moved by -0.01500 0.00000 0.00000; energy -79287.932618
O1 -0.00127 -0.00085 -0.00033
O2 0.29952 -0.03517 0.09684
O3 0.00002 -0.00012 -0.00121
O4 -0.02159 -0.00289 -0.03354
O5 -0.00178 -0.00295 -0.00287
O6 -0.02322 -0.00521 -0.01149
O7 -0.00208 0.00128 0.00348
O8 -0.00045 -0.00027 -0.00125
O9 0.00833 -0.00440 0.00287
O10 -0.00351 -0.00809 0.01593
O11 0.00342 -0.00005 -0.00275
O12 -0.00153 0.00008 -0.00156
O13 -0.00069 0.00082 -0.00072
O14 -0.06236 0.03329 0.01210
O15 0.00096 0.00025 0.00027
O16 -0.00011 0.00412 0.00322
O17 -0.00945 -0.00429 -0.00527
O18 -0.00188 0.00304 -0.00291
Si1 0.00003 -0.00024 0.00619
Si2 -0.04232 0.01869 -0.02649
Ti1 0.00151 0.00158 0.00444
Re1 -0.00198 0.00562 0.00365
Re2 -0.05134 -0.02473 -0.00667
Re3 0.00031 -0.00035 -0.00037
Re4 -0.09530 0.02359 -0.05213
Re5 0.00675 -0.00262 0.00125
Re6 0.00000 -0.00012 -0.00068

O2 moved by 0.00000 0.00000 0.01500; energy -79287.932445
O1 0.00243 0.00301 0.00633
O2 -0.09758 0.16901 -0.32651
O3 -0.00335 0.00033 0.00753
O4 0.03302 0.00020 0.03301
O5 0.00050 0.00072 0.00648
O6 0.01149 0.00068 0.00511
O7 -0.00116 -0.01204 -0.03133
O8 0.00139 0.00307 0.00753
O9 -0.00633 -0.00962 0.00511
O10 -0.01669 -0.02850 0.03301
O11 -0.00088 -0.00007 0.00648
O12 0.00332 -0.00575 0.00893
O13 0.00194 -0.00336 0.00720
O14 0.01101 -0.00502 -0.03133
O15 -0.00383 -0.00060 0.00633
O16 -0.00398 0.00690 0.01039
O17 0.00400 -0.00693 0.01319
O18 0.00053 -0.00093 0.00667
Si1 -0.00041 0.00071 -0.02477
Si2 0.01052 -0.01822 0.06189
Ti1 -0.00026 0.00044 -0.02122
Re1 0.00141 0.00351 -0.01182
Re2 -0.01052 -0.07182 0.12767
Re3 -0.00030 0.00018 -0.01087
Re4 0.06746 -0.02680 0.12767
Re5 -0.00375 0.00053 -0.01182
Re6 0.00000 0.00035 -0.01087

O2 moved by 0.00000 0.00000 -0.01500; energy -79287.932422
O1 -0.00233 -0.00282 -0.00401
O2 0.09960 -0.17250 0.32630
O3 0.00220 -0.00033 -0.00679
O4 -0.03442 -0.00127 -0.03464
O5 -0.00312 -0.00526 -0.00866
O6 -0.01169 -0.00091 -0.00698
O7 0.00387 0.01625 0.03337
O8 -0.00081 -0.00207 -0.00679
O9 0.00663 0.00967 -0.00698
O10 0.01831 0.02918 -0.03464
O11 0.00611 0.00007 -0.00866
O12 -0.00278 0.00482 -0.00825
O13 -0.00183 0.00317 -0.00492
O14 -0.01601 0.00477 0.03337
O15 0.00361 0.00061 -0.00401
O16 0.00354 -0.00614 -0.01135
O17 -0.00415 0.00719 -0.01542
O18 -0.00316 0.00547 -0.00886
Si1 0.00042 -0.00072 0.02565
Si2 -0.01334 0.02311 -0.06590
Ti1 0.00029 -0.00051 0.02130
Re1 -0.00138 -0.00355 0.01177
Re2 0.00836 0.06677 -0.11927
Re3 0.00032 -0.00018 0.00594
Re4 -0.06200 0.02614 -0.11927
Re5 0.00376 -0.00058 0.01177
Re6 0.00000 -0.00036 0.00594

O3 moved by -0.00750 0.01299 0.00000; energy -79287.932607
O1 0.00039 0.00115 0.00246
O2 0.00173 -0.00287 0.00282
O3 0.17449 -0.25081 -0.09816
O4 -0.00211 0.02079 0.00747
O5 -0.01023 0.01728 0.03243
O6 0.00032 0.00080 0.00021
O7 0.00150 0.00325 0.00223
O8 -0.00196 0.00334 -0.00383
O9 -0.00086 0.00014 0.00019
O10 -0.00047 0.01181 0.00382
O11 -0.00040 -0.00202 -0.00483
O12 -0.05251 0.03238 -0.00901
O13 0.00062 -0.00060 0.00228
O14 -0.00407 0.00130 0.00419
O15 -0.00168 0.00152 0.00272
O16 0.00856 -0.00242 -0.00256
O17 0.00036 -0.00056 0.00003
O18 0.00359 0.00918 -0.01726
Si1 -0.03231 0.02994 0.02291
Si2 -0.00314 -0.00265 -0.00688
Ti1 0.00018 -0.00028 -0.00481
Re1 -0.07638 0.07616 0.06583
Re2 0.00020 -0.00041 0.00067
Re3 0.00555 -0.00467 -0.00383
Re4 0.00016 0.00025 0.00040
Re5 -0.00579 0.05901 0.00607
Re6 -0.00574 -0.00100 -0.00557

O3 moved by 0.00750 -0.01299 0.00000; energy -79287.932628
O1 -0.00025 -0.00096 -0.00012
O2 0.00091 -0.00170 -0.00053
O3 -0.17310 0.24572 0.09293
O4 0.00162 -0.02139 -0.00766
O5 0.00758 -0.02174 -0.03501
O6 -0.00041 -0.00094 -0.00247
O7 0.00112 0.00132 0.00002
O8 0.00164 -0.00349 0.00424
O9 0.00103 -0.00013 -0.00243
O10 0.00162 -0.01159 -0.00450
O11 0.00569 0.00196 0.00269
O12 0.05456 -0.03359 0.00971
O13 -0.00048 0.00039 0.00005
O14 -0.00121 -0.00127 -0.00191
O15 0.00140 -0.00154 -0.00036
O16 -0.00902 0.00344 0.00159
O17 -0.00046 0.00073 -0.00228
O18 -0.00629 -0.00493 0.01518
Si1 0.03462 -0.02886 -0.02342
Si2 0.00320 0.00255 0.00574
Ti1 -0.00017 0.00028 0.00463
Re1 0.07200 -0.07084 -0.05927
Re2 -0.00020 0.00041 0.00417
Re3 -0.00553 0.00468 -0.00124
Re4 -0.00016 -0.00025 0.00444
Re5 0.00451 -0.05925 -0.00471
Re6 0.00579 0.00100 0.00052

O3 moved by 0.00000 0.00000 0.01500; energy -79287.932376
O1 0.00197 0.00265 0.00635
O2 0.00292 -0.00508 0.00824
O3 0.19122 0.00000 -0.33484
O4 -0.00235 0.00700 0.00871
O5 -0.01738 0.02611 0.03229
O6 0.00165 0.00311 0.00417
O7 0.00292 0.00508 0.00824
O8 -0.00922 -0.00961 -0.03138
O9 -0.00382 0.00000 0.00460
O10 -0.00776 0.00000 0.01517
O11 0.00956 0.00000 0.00968
O12 -0.00922 0.00961 -0.03138
O13 0.00197 -0.00265 0.00635
O14 -0.00655 0.00000 0.00968
O15 -0.00657 0.00000 0.00807
O16 -0.00235 -0.00700 0.00871
O17 0.00165 -0.00311 0.00417
O18 -0.01738 -0.02611 0.03229
Si1 -0.01830 0.00000 0.05894
Si2 -0.00419 0.00000 -0.02596
Ti1 0.00113 0.00000 -0.02053
Re1 -0.05733 0.04176 0.12782
Re2 0.00017 -0.00047 -0.00596
Re3 0.00221 -0.00278 -0.01265
Re4 0.00017 0.00047 -0.00596
Re5 -0.05733 -0.04176 0.12782
Re6 0.00221 0.00278 -0.01265

O3 moved by 0.00000 0.00000 -0.01500; energy -79287.932382
O1 -0.00185 -0.00246 -0.00405
O2 -0.00030 0.00057 -0.00608
O3 -0.19086 0.00000 0.33245
O4 0.00179 -0.00807 -0.00893
O5 0.01510 -0.03138 -0.03535
O6 -0.00177 -0.00330 -0.00649
O7 -0.00030 -0.00057 -0.00608
O8 0.00949 0.01050 0.03199
O9 0.00405 0.00000 -0.00691
O10 0.00889 0.00000 -0.01579
O11 -0.00458 0.00000 -0.01206
O12 0.00949 -0.01050 0.03199
O13 -0.00185 0.00246 -0.00405
O14 0.00131 0.00000 -0.00750
O15 0.00642 0.00000 -0.00582
O16 0.00179 0.00807 -0.00893
O17 -0.00177 0.00330 -0.00649
O18 0.01510 0.03138 -0.03535
Si1 0.02366 0.00000 -0.06115
Si2 0.00411 0.00000 0.02522
Ti1 -0.00113 0.00000 0.02057
Re1 0.05402 -0.03742 -0.12415
Re2 -0.00017 0.00045 0.01091
Re3 -0.00225 0.00277 0.00765
Re4 -0.00017 -0.00045 0.01091
Re5 0.05402 0.03742 -0.12415
Re6 -0.00225 -0.00277 0.00765

Si1 moved by 0.00472 0.00000 0.01424; energy -79287.931000
O1 -0.00725 -0.01003 -0.01738
O2 -0.00427 0.00746 -0.02311
O3 -0.02374 0.00000 0.05071
O4 -0.00648 -0.00959 -0.02401
O5 0.03442 0.04182 0.06135
O6 -0.00604 -0.01022 -0.01853
O7 -0.00427 -0.00746 -0.02311
O8 0.03711 0.04603 0.06273
O9 0.01191 0.00000 -0.01835
O10 0.01453 0.00000 -0.02598
O11 -0.02230 0.00000 0.05231
O12 0.03711 -0.04603 0.06273
O13 -0.00725 0.01003 -0.01738
O14 0.00838 0.00000 -0.02272
O15 0.01539 0.00000 -0.01964
O16 -0.00648 0.00959 -0.02401
O17 -0.00604 0.01022 -0.01853
O18 0.03442 -0.04182 0.06135
Si1 -0.12027 0.00000 -0.50609
Si2 -0.00101 0.00000 0.07915
Ti1 -0.00047 0.00000 0.06582
Re1 0.00560 -0.01235 0.05558
Re2 0.00008 -0.00010 0.02864
Re3 0.00563 0.01194 0.04712
Re4 0.00008 0.00010 0.02864
Re5 0.00560 0.01235 0.05558
Re6 0.00563 -0.01194 0.04712

Si1 moved by -0.00472 0.00000 -0.01424; energy -79287.930982
O1 0.00736 0.01020 0.01967
O2 0.00684 -0.01191 0.02498
O3 0.02205 0.00000 -0.05002
O4 0.00590 0.00859 0.02323
O5 -0.04013 -0.05227 -0.06740
O6 0.00584 0.00989 0.01605
O7 0.00684 0.01191 0.02498
O8 -0.03346 -0.03923 -0.05781
O9 -0.01153 0.00000 0.01588
O10 -0.01339 0.00000 0.02517
O11 0.02793 0.00000 -0.05391
O12 -0.03346 0.03923 -0.05781
O13 0.00736 -0.01020 0.01967
O14 -0.01353 0.00000 0.02459
O15 -0.01557 0.00000 0.02194
O16 0.00590 -0.00859 0.02323
O17 0.00584 -0.00989 0.01605
O18 -0.04013 0.05227 -0.06740
Si1 0.12046 0.00000 0.50659
Si2 0.00100 0.00000 -0.07928
Ti1 0.00048 0.00000 -0.06566
Re1 -0.00528 0.01231 -0.05533
Re2 -0.00008 0.00010 -0.02338
Re3 -0.00594 -0.01200 -0.05265
Re4 -0.00008 -0.00010 -0.02338
Re5 -0.00528 -0.01231 -0.05533
Re6 -0.00594 0.01200 -0.05265

Ti1 moved by 0.00472 0.00000 0.01424; energy -79287.931373
O1 0.02869 0.05414 0.05356
O2 -0.00339 0.00453 -0.01921
O3 0.00827 0.00000 -0.01877
O4 -0.00487 -0.00826 -0.02001
O5 -0.00610 -0.00920 -0.02128
O6 0.02603 0.04856 0.04751
O7 -0.00339 -0.00453 -0.01921
O8 -0.00429 -0.00726 -0.01930
O9 -0.04021 0.00000 0.04784
O10 0.00942 0.00000 -0.01948
O11 0.01149 0.00000 -0.02099
O12 -0.00429 0.00726 -0.01930
O13 0.02869 -0.05414 0.05356
O14 0.00622 0.00000 -0.01897
O15 -0.04207 0.00000 0.05037
O16 -0.00487 0.00826 -0.02001
O17 0.02603 -0.04856 0.04751
O18 -0.00610 0.00920 -0.02128
Si1 -0.00048 0.00000 0.06607
Si2 -0.00048 0.00000 0.06531
Ti1 -0.05697 0.00000 -0.47380
Re1 0.00012 0.00001 0.02612
Re2 0.00789 0.01338 0.05941
Re3 0.00833 -0.01384 0.05443
Re4 0.00789 -0.01338 0.05941
Re5 0.00012 -0.00001 0.02612
Re6 0.00833 0.01384 0.05443

Re1 moved by 0.00472 0.00000 0.01424; energy -79287.929854
O1 -0.00234 -0.00425 -0.00624
O2 -0.00162 0.00047 -0.00967
O3 -0.03942 0.01788 0.10167
O4 0.02146 0.07207 0.11805
O5 -0.00424 -0.00507 -0.01184
O6 -0.00251 -0.00402 -0.00830
O7 -0.00212 -0.00238 -0.01128
O8 0.08668 0.04114 0.13634
O9 0.00472 -0.00016 -0.00833
O10 -0.03956 -0.01966 0.10248
O11 0.00748 -0.00337 -0.01152
O12 0.02258 -0.07106 0.11704
O13 -0.00239 0.00383 -0.00599
O14 0.00228 0.00343 -0.00939
O15 0.00451 0.00016 -0.00603
O16 0.09551 -0.04039 0.14196
O17 -0.00246 0.00446 -0.00856
O18 -0.00468 0.00694 -0.01349
Si1 0.00518 0.01212 0.05571
Si2 0.00571 -0.01255 0.05520
Ti1 0.00012 0.00000 0.02616
Re1 -0.19294 0.00009 -0.64233
Re2 -0.00016 -0.00042 0.01912
Re3 -0.00013 0.00044 0.01405
Re4 0.00035 -0.00001 0.01663
Re5 0.03766 0.00036 -0.16304
Re6 0.00033 -0.00003 0.01161

Re2 moved by 0.00472 0.00000 0.01424; energy -79287.929986
O1 -0.00157 -0.00402 -0.00871
O2 0.02717 -0.06908 0.11455
O3 0.00287 0.00015 -0.00752
O4 -0.00253 -0.00275 -0.00952
O5 -0.00340 -0.00548 -0.00909
O6 0.00963 0.06511 0.12517
O7 0.08263 0.04554 0.13568
O8 -0.00150 -0.00283 -0.00773
O9 -0.02992 -0.02368 0.11133
O10 0.00470 -0.00298 -0.00921
O11 0.00615 -0.00010 -0.00891
O12 -0.00157 0.00239 -0.00748
O13 -0.00493 0.00279 -0.01025
O14 -0.04257 0.01360 0.10020
O15 0.00489 0.00304 -0.00846
O16 -0.00361 0.00440 -0.01105
O17 0.08682 -0.03113 0.14688
O18 -0.00302 0.00562 -0.00900
Si1 0.00008 0.00010 0.02624
Si2 0.00549 0.01176 0.04901
Ti1 0.00828 -0.01381 0.05725
Re1 -0.00014 0.00044 0.01642
Re2 -0.17973 0.00003 -0.63046
Re3 0.00047 -0.00003 0.01261
Re4 0.03468 0.00097 -0.18226
Re5 0.00033 -0.00001 0.01398
Re6 0.00030 -0.00002 0.01033

Re2 moved by -0.00472 0.00000 -0.01424; energy -79287.929920
O1 0.00170 0.00434 0.01110
O2 -0.02391 0.06638 -0.11390
O3 -0.00405 -0.00016 0.00839
O4 0.00199 0.00175 0.00894
O5 0.00082 0.00100 0.00706
O6 -0.01057 -0.06344 -0.12593
O7 -0.08921 -0.04113 -0.13951
O8 0.00210 0.00388 0.00859
O9 0.02920 0.02157 -0.11207
O10 -0.00368 0.00305 0.00866
O11 -0.00096 0.00010 0.00686
O12 0.00217 -0.00342 0.00834
O13 0.00512 -0.00307 0.01246
O14 0.03848 -0.01525 -0.09944
O15 -0.00518 -0.00300 0.01070
O16 0.00314 -0.00345 0.01044
O17 -0.07766 0.03136 -0.14241
O18 0.00043 -0.00113 0.00696
Si1 -0.00009 -0.00010 -0.02582
Si2 -0.00609 -0.01220 -0.05072
Ti1 -0.00796 0.01342 -0.05655
Re1 0.00015 -0.00042 -0.01674
Re2 0.18006 0.00003 0.63491
Re3 -0.00048 0.00004 -0.01754
Re4 -0.03486 -0.00013 0.18672
Re5 -0.00035 -0.00003 -0.01424
Re6 -0.00031 -0.00002 -0.01526
```

The force constants are Φ(iα, jβ) = −ΔF(jβ)/Δu(iα), with the forces at rest taken off. In the first cell the force on O1 changes by -0.24053 eV/Å along its shift, so its spring that way is 0.24053/0.015 = 16.036 eV/Å² from this one sense. The two senses are averaged, and symmetry supplies the other atoms.

An exact Φ is symmetric, and each row sums to zero over the atoms, since moving the whole crystal costs nothing. The raw one is asymmetric by 0.0016 eV/Å² in root mean square and 0.013 at most, and its sums miss zero by up to 0.0025. Both faults were taken out. That repair, weighted by the masses and applied to a mode's eigenvector, measures the mode's noise, which is taken as no less than the root-mean-square asymmetry divided by the mode's mean mass, weighted by the squared displacements. For the lowest mode its size is 0.000199 eV/Å²/amu, which is worth 521.47 × √0.000199 = 7.4 cm⁻¹. A mode whose frequency is under its own noise can't be told from zero.

Each site's own block of Φ gives the springs that hold it when all other atoms stand still, and the frequencies at which it would rattle alone:

| Site | Atoms | Principal springs (eV/Å²) | Lone frequencies (cm⁻¹) |
| --- | --- | --- | --- |
| O1 | 6 | 8.06 14.73 30.44 | 370 500 719 |
| O2 | 6 | 9.61 18.81 35.99 | 404 565 782 |
| O3 | 6 | 9.96 19.11 35.45 | 411 570 776 |
| Si1 | 2 | 25.51 25.51 35.56 | 497 497 587 |
| Ti1 | 1 | 12.07 12.07 33.28 | 262 262 435 |
| Re1 | 2 | 40.89 40.89 45.11 | 244 244 257 |
| Re2 | 4 | 38.12 38.12 44.43 | 236 236 255 |

## The modes

Dividing Φ by the square roots of the two masses gives the dynamical matrix, whose eigenvalues are the squared frequencies. Three are the crystal's rigid translations, which leaves 78 optical modes. The matrix was first split by the point group's representations, so that each mode has a label however close two frequencies lie. By symmetry the optical modes are 8A1g + 13Eg, allowed in Raman spectra alone; 9A2u + 13Eu, allowed in infrared spectra alone; 4A1u + 5A2g, allowed in neither.

For the highest mode the eigenvalue is 3.1488 eV/Å²/amu, and 521.47 × √3.1488 = 925.3 cm⁻¹. These are transverse frequencies, without the field of a long polar wave. The number of atoms that take part is the inverse of the sum of the squares of their shares of the kinetic energy.

| Mode | cm⁻¹ | THz | Symmetry | Allowed in | Atoms taking part | Kinetic energy and motion |
| --- | --- | --- | --- | --- | --- | --- |
| 1 | 101.2 | 3.03 | Eg | Raman | 5.8 | Re 83%, O 15% |
| 2 | 109.5 | 3.28 | Eu | infrared | 5.7 | Re 82% |
| 3 | 144.7 | 4.34 | A1g | Raman | 5.8 | Re 82%, O 16% |
| 4 | 158.4 | 4.75 | A2u | infrared | 5.6 | Re 83% |
| 5 | 196.1 | 5.88 | A2g | silent | 5.0 | Re 97% |
| 6 | 200.7 | 6.02 | A1u | silent | 4.2 | Re 97% |
| 7 | 208.0 | 6.24 | A2g | silent | 2.5 | Re 98% |
| 8 | 209.9 | 6.29 | Eu | infrared | 4.3 | Re 55%, Ti 40% |
| 9 | 234.5 | 7.03 | Eg | Raman | 5.1 | Re 88% |
| 10 | 246.0 | 7.37 | Eg | Raman | 2.4 | Re 91% |
| 11 | 248.8 | 7.46 | Eu | infrared | 10.3 | O 42%, Re 35%, Ti 22% |
| 12 | 292.9 | 8.78 | Eg | Raman | 18.0 | O 79% |
| 13 | 321.2 | 9.63 | Eu | infrared | 15.8 | O 61%, Re 16% |
| 14 | 341.0 | 10.22 | Eg | Raman | 11.0 | O 89% |
| 15 | 346.6 | 10.39 | Eu | infrared | 11.0 | O 74%, Ti 16% |
| 16 | 359.8 | 10.79 | Eg | Raman | 16.3 | O 93% |
| 17 | 368.3 | 11.04 | A2u | infrared | 3.5 | Ti 52%, O 44% |
| 18 | 371.7 | 11.14 | Eu | infrared | 11.1 | O 92% |
| 19 | 427.8 | 12.83 | A2u | infrared | 10.4 | O 79% |
| 20 | 445.0 | 13.34 | A1g | Raman | 16.9 | O 79%, Si 17% |
| 21 | 455.9 | 13.67 | A2u | infrared | 11.3 | O 65%, Ti 21% |
| 22 | 457.9 | 13.73 | A1g | Raman | 8.0 | O 94% |
| 23 | 458.8 | 13.75 | Eu | infrared | 17.1 | O 62%, Si 26% |
| 24 | 465.0 | 13.94 | Eg | Raman | 6.8 | Si 51%, O 45% |
| 25 | 477.0 | 14.30 | Eu | infrared | 10.5 | O 75%, Si 22% |
| 26 | 495.3 | 14.85 | A2g | silent | 16.3 | O 97% |
| 27 | 497.5 | 14.91 | A1u | silent | 17.5 | O 98% |
| 28 | 500.6 | 15.01 | A2u | infrared | 13.3 | O 68%, Si 27% |
| 29 | 519.0 | 15.56 | A1u | silent | 13.1 | O 100% |
| 30 | 520.1 | 15.59 | A2g | silent | 8.8 | O 99% |
| 31 | 524.0 | 15.71 | Eg | Raman | 7.8 | O 92% |
| 32 | 524.5 | 15.73 | A1g | Raman | 13.1 | O 99% |
| 33 | 530.5 | 15.90 | A2u | infrared | 5.8 | Si 57%, O 37% |
| 34 | 567.5 | 17.01 | A2g | silent | 12.7 | O 99% |
| 35 | 571.5 | 17.13 | A1u | silent | 11.9 | O 100% |
| 36 | 576.1 | 17.27 | A1g | Raman | 5.0 | Si 61%, O 37% |
| 37 | 582.7 | 17.47 | Eu | infrared | 11.0 | O 70%, Si 27% |
| 38 | 603.0 | 18.08 | Eg | Raman | 12.0 | O 78%, Si 20% |
| 39 | 614.8 | 18.43 | Eu | infrared | 11.2 | O 96% |
| 40 | 628.1 | 18.83 | Eg | Raman | 9.7 | O 95% |
| 41 | 668.9 | 20.05 | Eu | infrared | 7.0 | O 98% |
| 42 | 697.9 | 20.92 | Eg | Raman | 14.0 | O 100% |
| 43 | 714.1 | 21.41 | Eg | Raman | 17.3 | O 98% |
| 44 | 723.0 | 21.67 | Eu | infrared | 13.8 | O 98%; stretches Si–O |
| 45 | 723.8 | 21.70 | A2u | infrared | 18.9 | O 91% |
| 46 | 799.4 | 23.97 | Eg | Raman | 12.6 | O 96%; stretches Si–O |
| 47 | 804.2 | 24.11 | Eu | infrared | 13.2 | O 95%; stretches Si–O |
| 48 | 855.7 | 25.65 | A1g | Raman | 7.0 | O 95% |
| 49 | 861.4 | 25.82 | A2u | infrared | 17.8 | O 86%; stretches Si–O |
| 50 | 918.0 | 27.52 | A2u | infrared | 12.0 | O 97%; stretches Si–O |
| 51 | 920.5 | 27.60 | A1g | Raman | 14.6 | O 81%, Si 18%; stretches Si–O |
| 52 | 925.3 | 27.74 | A1g | Raman | 12.6 | O 99%; stretches Si–O |

The eigenvectors of the lowest and highest modes follow, weighted by mass and of unit length, with one partner of any degenerate set:

| Atom | 101 cm⁻¹ (Eg) | 110 cm⁻¹ (Eu) | 145 cm⁻¹ (A1g) | 921 cm⁻¹ (A1g) | 925 cm⁻¹ (A1g) |
| --- | --- | --- | --- | --- | --- |
| O1 | -0.109 0.035 0.001 | -0.074 -0.037 0.012 | 0.010 0.017 -0.109 | -0.026 -0.046 -0.043 | -0.020 -0.035 -0.029 |
| O2 | 0.112 -0.032 -0.004 | -0.036 -0.014 0.000 | -0.003 0.005 0.115 | -0.094 0.162 -0.164 | -0.103 0.178 -0.196 |
| O3 | -0.032 0.005 -0.006 | 0.115 0.035 0.006 | -0.003 0.000 -0.032 | -0.199 0.000 0.172 | 0.210 0.000 -0.195 |
| O4 | 0.020 -0.002 -0.002 | 0.115 0.034 -0.005 | -0.002 -0.003 0.032 | -0.099 -0.172 -0.172 | 0.105 0.182 0.195 |
| O5 | -0.111 0.027 0.002 | -0.032 -0.002 -0.002 | 0.003 0.005 -0.115 | 0.094 0.162 0.164 | 0.103 0.178 0.196 |
| O6 | 0.109 -0.035 -0.001 | -0.074 -0.037 0.012 | -0.010 -0.017 0.109 | 0.026 0.046 0.043 | 0.020 0.035 0.029 |
| O7 | 0.111 -0.027 -0.002 | -0.032 -0.002 -0.002 | -0.003 -0.005 0.115 | -0.094 -0.162 -0.164 | -0.103 -0.178 -0.196 |
| O8 | -0.020 0.002 0.002 | 0.115 0.034 -0.005 | 0.002 0.003 -0.032 | 0.099 0.172 0.172 | -0.105 -0.182 -0.195 |
| O9 | 0.087 -0.029 0.005 | -0.091 -0.019 -0.016 | 0.020 0.000 0.109 | -0.053 0.000 0.043 | -0.041 0.000 0.029 |
| O10 | 0.032 -0.005 0.006 | 0.115 0.035 0.006 | 0.003 0.000 0.032 | 0.199 0.000 -0.172 | -0.210 0.000 0.195 |
| O11 | -0.115 0.028 -0.005 | -0.023 -0.011 0.002 | -0.005 0.000 -0.115 | -0.187 0.000 0.164 | -0.205 0.000 0.196 |
| O12 | -0.023 0.013 0.004 | 0.116 0.035 -0.001 | 0.002 -0.003 -0.032 | 0.099 -0.172 0.172 | -0.105 0.182 -0.195 |
| O13 | -0.103 0.013 0.003 | -0.067 -0.014 0.004 | 0.010 -0.017 -0.109 | -0.026 0.046 -0.043 | -0.020 0.035 -0.029 |
| O14 | 0.115 -0.028 0.005 | -0.023 -0.011 0.002 | 0.005 0.000 0.115 | 0.187 0.000 -0.164 | 0.205 0.000 -0.196 |
| O15 | -0.087 0.029 -0.005 | -0.091 -0.019 -0.016 | -0.020 0.000 -0.109 | 0.053 0.000 -0.043 | 0.041 0.000 -0.029 |
| O16 | 0.023 -0.013 -0.004 | 0.116 0.035 -0.001 | -0.002 0.003 0.032 | -0.099 0.172 -0.172 | 0.105 -0.182 0.195 |
| O17 | 0.103 -0.013 -0.003 | -0.067 -0.014 0.004 | -0.010 0.017 0.109 | 0.026 -0.046 0.043 | 0.020 -0.035 0.029 |
| O18 | -0.112 0.032 0.004 | -0.036 -0.014 0.000 | 0.003 -0.005 -0.115 | 0.094 -0.162 0.164 | 0.103 -0.178 0.196 |
| Si1 | -0.099 0.025 0.000 | 0.059 0.018 0.000 | 0.000 0.000 -0.098 | 0.000 0.000 -0.301 | 0.000 0.000 -0.006 |
| Si2 | 0.099 -0.025 0.000 | 0.059 0.018 0.000 | 0.000 0.000 0.098 | 0.000 0.000 0.301 | 0.000 0.000 0.006 |
| Ti1 | 0.000 0.000 0.000 | -0.198 -0.060 0.000 | 0.000 0.000 0.000 | 0.000 0.000 0.000 | 0.000 0.000 0.000 |
| Re1 | 0.005 0.019 0.000 | 0.504 0.153 0.000 | 0.000 0.000 0.000 | 0.000 0.000 0.000 | 0.000 0.000 0.000 |
| Re2 | 0.435 -0.132 0.000 | -0.233 -0.102 0.000 | 0.000 0.000 0.453 | 0.000 0.000 0.031 | 0.000 0.000 0.044 |
| Re3 | -0.445 0.094 0.000 | -0.251 -0.044 0.000 | 0.000 0.000 -0.453 | 0.000 0.000 -0.031 | 0.000 0.000 -0.044 |
| Re4 | 0.445 -0.094 0.000 | -0.251 -0.044 0.000 | 0.000 0.000 0.453 | 0.000 0.000 0.031 | 0.000 0.000 0.044 |
| Re5 | -0.005 -0.019 0.000 | 0.504 0.153 0.000 | 0.000 0.000 0.000 | 0.000 0.000 0.000 | 0.000 0.000 0.000 |
| Re6 | -0.435 0.132 0.000 | -0.233 -0.102 0.000 | 0.000 0.000 -0.453 | 0.000 0.000 -0.031 | 0.000 0.000 -0.044 |

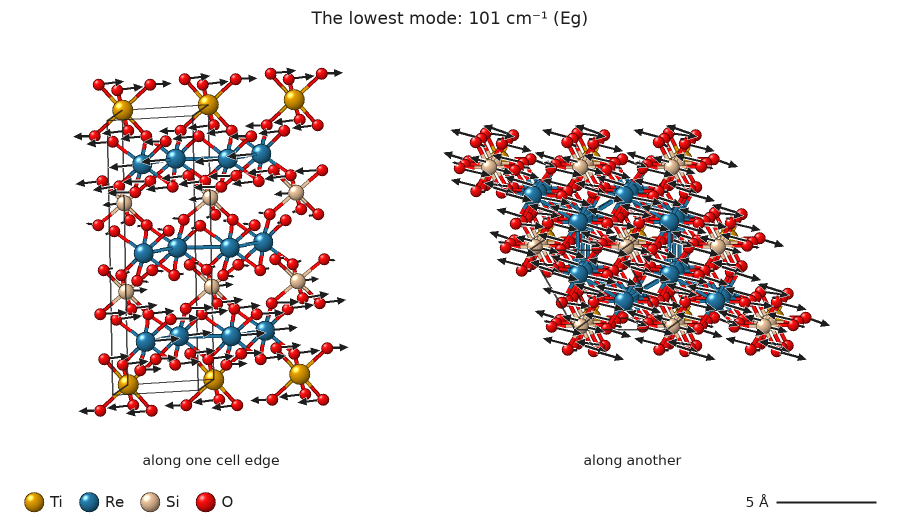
The lowest mode of polymorph S1 of TiRe6Si2O18, at 101 cm⁻¹ (Eg). Its kinetic energy and motion: Re 83%, O 15%. One of its partners is drawn. The arrows give the atoms' displacements, much enlarged and seen along two edges of the cell. Those under 15% of the largest are left out.

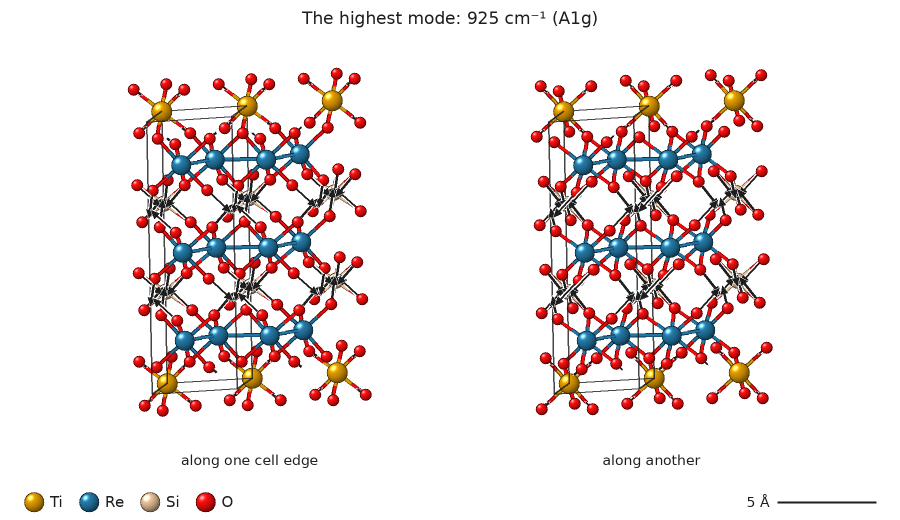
The highest mode of polymorph S1 of TiRe6Si2O18, at 925 cm⁻¹ (A1g). Its kinetic energy and motion: O 99%; stretches Si–O. The arrows give the atoms' displacements, much enlarged and seen along two edges of the cell. Those under 15% of the largest are left out.

## Convergence and error bars

To test the settings, a mode was frozen in, by 0.03 Å for the atom that moves most, in both senses. The table has its normal coordinate Q in Å √amu, and the returned forces projected on it, in eV/(Å √amu). The frequency is 521.47 times the root of (F₋ − F₊)/2Q.

| Mode | k-mesh | Cutoff (eV) | Q | F₊ | F₋ | cm⁻¹ |
| --- | --- | --- | --- | --- | --- | --- |
| 101 cm⁻¹ (Eg) | 9×9×3 | 500 | 0.89998 | -0.033962 | 0.033833 | 101.20 |
| 101 cm⁻¹ (Eg) | 13×13×4 | 500 | 0.89998 | -0.033963 | 0.033834 | 101.21 |
| 101 cm⁻¹ (Eg) | 9×9×3 | 650 | 0.89998 | -0.033946 | 0.033817 | 101.18 |
| 925 cm⁻¹ (A1g) | 9×9×3 | 500 | 0.41800 | -1.292259 | 1.342184 | 925.70 |
| 925 cm⁻¹ (A1g) | 13×13×4 | 500 | 0.41800 | -1.292110 | 1.342268 | 925.69 |
| 925 cm⁻¹ (A1g) | 9×9×3 | 650 | 0.41800 | -1.293508 | 1.339419 | 925.44 |

So the mode at 101 cm⁻¹ (Eg) moves by 0.00 for the finer mesh, 0.02 for the higher cutoff, 0.03 for freezing the mode in place of single atoms and 0.27 for the noise in the force constants, which add in quadrature to ±0.3 cm⁻¹.

So the mode at 925 cm⁻¹ (A1g) moves by 0.01 for the finer mesh, 0.27 for the higher cutoff, 0.36 for freezing the mode in place of single atoms and 0.02 for the noise in the force constants, which add in quadrature to ±0.5 cm⁻¹.

The error bars are numerical, and rounded up. They leave out the functional's own error, which is usually the larger, and all effects of temperature.

## Against the learned potential

The search for structures calculated the same modes in its learned interatomic potential, which is neither PET-MAD nor PET-OMat, and returned the frequencies in the last column.

| Place | DFT (cm⁻¹) | Potential (cm⁻¹) |
| --- | --- | --- |
| 1 | 101 | 103 |
| 2 | 101 | 103 |
| 3 | 110 | 111 |
| 4 | 110 | 111 |
| 5 | 145 | 145 |
| 6 | 158 | 159 |
| 7 | 196 | 196 |
| 8 | 201 | 201 |
| 9 | 208 | 208 |
| 10 | 210 | 215 |
| 11 | 210 | 215 |
| 12 | 234 | 234 |
| 13 | 234 | 234 |
| 14 | 246 | 247 |
| 15 | 246 | 247 |
| 16 | 249 | 251 |
| 17 | 249 | 251 |
| 18 | 293 | 295 |
| 19 | 293 | 295 |
| 20 | 321 | 325 |
| 21 | 321 | 325 |
| 22 | 341 | 344 |
| 23 | 341 | 344 |
| 24 | 347 | 346 |
| 25 | 347 | 346 |
| 26 | 360 | 357 |
| 27 | 360 | 365 |
| 28 | 368 | 365 |
| 29 | 372 | 379 |
| 30 | 372 | 379 |
| 31 | 428 | 424 |
| 32 | 445 | 439 |
| 33 | 456 | 447 |
| 34 | 458 | 455 |
| 35 | 459 | 470 |
| 36 | 459 | 470 |
| 37 | 465 | 470 |
| 38 | 465 | 470 |
| 39 | 477 | 495 |
| 40 | 477 | 495 |
| 41 | 495 | 502 |
| 42 | 497 | 507 |
| 43 | 501 | 508 |
| 44 | 519 | 519 |
| 45 | 520 | 520 |
| 46 | 524 | 525 |
| 47 | 524 | 529 |
| 48 | 525 | 535 |
| 49 | 530 | 535 |
| 50 | 568 | 551 |
| 51 | 572 | 575 |
| 52 | 576 | 576 |
| 53 | 583 | 597 |
| 54 | 583 | 597 |
| 55 | 603 | 612 |
| 56 | 603 | 612 |
| 57 | 615 | 626 |
| 58 | 615 | 626 |
| 59 | 628 | 634 |
| 60 | 628 | 634 |
| 61 | 669 | 677 |
| 62 | 669 | 677 |
| 63 | 698 | 705 |
| 64 | 698 | 705 |
| 65 | 714 | 722 |
| 66 | 714 | 724 |
| 67 | 723 | 724 |
| 68 | 723 | 734 |
| 69 | 724 | 734 |
| 70 | 799 | 811 |
| 71 | 799 | 811 |
| 72 | 804 | 816 |
| 73 | 804 | 816 |
| 74 | 856 | 848 |
| 75 | 861 | 864 |
| 76 | 918 | 891 |
| 77 | 921 | 933 |
| 78 | 925 | 937 |

Paired in order of frequency, the learned potential's 78 optical modes differ from DFT's by 8 cm⁻¹ in root mean square, and by 27 at most. Above 100 cm⁻¹ the potential is 1.1% higher at the median. Its lowest is 103 cm⁻¹ and its highest 937. Each method is on its own relaxed cell.

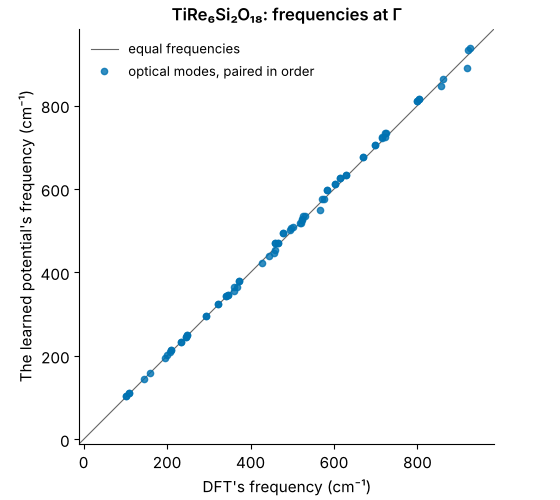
The optical frequencies at Γ of polymorph S1 of TiRe6Si2O18, in the learned potential against DFT, paired in order of frequency and not by symmetry. An imaginary frequency is drawn as negative.

```
Our DFT code, r²SCAN+rVV10, a relaxation of the cell and the atoms: 27 atoms (P-31m at rest), 9×9×3 k-points, 500 eV, 4 s on one NVIDIA H100 GPU
Our DFT code, r²SCAN+rVV10, the forces and stress at rest: 27 atoms (P-31m at rest), 9×9×3 k-points, 500 eV, 3 s on one NVIDIA H100 GPU
Our DFT code, r²SCAN+rVV10, the forces of a displaced cell: 27 atoms (P-31m at rest), 9×9×3 k-points, 500 eV, 4 s (median of 18 runs) on one NVIDIA H100 GPU
Our DFT code, r²SCAN+rVV10, the forces of a frozen mode: 27 atoms (P-31m at rest), 9×9×3 k-points, 500 eV, 4 s (median of 4 runs) on one NVIDIA H100 GPU
Our DFT code, r²SCAN+rVV10, the forces of a frozen mode: 27 atoms (P-31m at rest), 13×13×4 k-points, 500 eV, 5 s (median of 4 runs) on one NVIDIA H100 GPU
Our DFT code, r²SCAN+rVV10, the forces of a frozen mode: 27 atoms (P-31m at rest), 9×9×3 k-points, 650 eV, 4 s (median of 4 runs) on one NVIDIA H100 GPU
```

## Limits

Only Γ was calculated, so these modes say nothing of distortions that enlarge the cell. They are harmonic, at 0 K.
